# Native point defects: VXe2Se3N, polymorph S1 (part 1 of 2)

The nominal charges in VXe2Se3N are V +5, Xe +2, Se -2 and N -3.

## The set-up

The host is state S1. Its space group is P1, with 56 atoms in its smallest cell.

Each defect is put in a supercell of 112 atoms, whose edges are 12.12, 13.82 and 23.98 Å and whose angles are 96.1°, 101.0° and 66.8°. A defect lies 12.12 Å from its nearest image. The supercell's vectors are the rows (−1, −1, 0), (−2, 0, 0) and (0, 0, −1) in the small cell's. The cell is held at the perfect crystal's size and shape, as suits a dilute defect, and all the atoms move, with no symmetry imposed.

The energies are from VASP in r²SCAN+rVV10, with plane waves to 420 eV and lighter PAW datasets than the crystal's own relaxation had, as is usual for supercells. The supercell's k-mesh is 2×2×1, with a Gaussian smearing of 0.1 eV. The atoms are relaxed on it. A mesh with one more point along each axis then gives the energies that are used, and the difference measures their error. VASP's output for the small cell, with these settings, ended as follows.

```
       N       E                     dE             d eps       ncg     rms          rms(c)
...
DAV:  18    -0.906481143599E+03   -0.54268E-03   -0.47154E-03 26010   0.201E-01    0.262E-01
DAV:  19    -0.906481226235E+03   -0.82636E-04   -0.23807E-03 25215   0.160E-01    0.176E-01
DAV:  20    -0.906481157491E+03    0.68744E-04   -0.16190E-03 25140   0.134E-01    0.111E-01
DAV:  21    -0.906481088905E+03    0.68586E-04   -0.11628E-03 24315   0.979E-02    0.795E-02
DAV:  22    -0.906481021767E+03    0.67137E-04   -0.72128E-04 26115   0.732E-02    0.566E-02
DAV:  23    -0.906480944578E+03    0.77190E-04   -0.29267E-04 19305   0.654E-02    0.439E-02
DAV:  24    -0.906480930989E+03    0.13589E-04   -0.33953E-04 22530   0.506E-02    0.339E-02
DAV:  25    -0.906480905986E+03    0.25002E-04   -0.12731E-04 13575   0.483E-02
   1 F= -.90648091E+03 E0= -.90647433E+03  d E =-.131616E-01  mag=    -5.6005

  free  energy   TOTEN  =      -906.48090599 eV
  energy  without entropy=     -906.46774441  energy(sigma->0) =     -906.47432520
```

The perfect supercell's last run took 450 min of wall time on 16 CPU cores. VASP's last iterations for it, and its energy in eV, were these.

```
       N       E                     dE             d eps       ncg     rms          rms(c)
...
DAV:   9    -0.181301441937E+04    0.56886E-02   -0.83675E-03  8768   0.190E-01    0.172E-01
DAV:  10    -0.181301141121E+04    0.30082E-02   -0.72543E-03 10544   0.193E-01    0.110E-01
DAV:  11    -0.181301137612E+04    0.35095E-04   -0.79292E-03  8640   0.141E-01    0.904E-02
DAV:  12    -0.181301111320E+04    0.26292E-03   -0.10594E-03  6080   0.836E-02    0.649E-02
DAV:  13    -0.181301076726E+04    0.34594E-03   -0.20884E-03  6672   0.116E-01    0.492E-02
DAV:  14    -0.181301074751E+04    0.19746E-04   -0.74789E-04  5056   0.690E-02
   1 F= -.18130107E+04 E0= -.18129875E+04  d E =-.464178E-01  mag=   -11.2158

  free  energy   TOTEN  =     -1813.01074751 eV
  energy  without entropy=    -1812.96432969  energy(sigma->0) =    -1812.98753860
```

With these settings the largest force in the small cell was 2.251 eV/Å, so its atoms were relaxed again, which left 0.036 eV/Å on a 5×3×2 mesh. All the work on the small cell took 307 min of wall time on 60 CPU cores. The perfect supercell's energy is −1812.9875 eV, or −16.1874 eV per atom, against −906.4743/56 = −16.1870 from the small cell on that mesh. Defects are compared with the perfect supercell, and the second sampling shows how much of that difference cancels. The ions' moments start with 2 V up and 6 V down in the cell of 56 atoms, an order taken from the study of its magnetism. A Hubbard term is added, with U − J = 1.5 eV on the d shell of V (fitted so that the shell has HSE06's moment), in the crystal and in every phase that holds that element.

A defect's formation energy is

E_f = E_defect − E_perfect − Σ n_i μ_i,

where n_i atoms of element i are added from a reservoir at the chemical potential μ_i. With no gap to speak of in these runs, the electrons screen any charge, so only neutral cells are needed.

## The chemical potentials

The potentials must add up to the crystal's energy, and mustn't be so high that another phase would grow instead. From the competing phases that the structure search had relaxed in its learned potential, those that bound this region were picked, with the pure elements, and calculated with the supercells' settings. Each takes the form that that potential puts lowest at 0 K, or a nearly equal one, so molecular elements are solids or lone molecules with no thermal energy. A U suits ions and not metals, so the pure metals that have one, and their alloys, may be far too high, the more so if they ran without moments. That shifts their Δμ and every value against the pure elements, but cancels under any condition that those phases don't bound. A phase whose cell had already been relaxed in DFT, for the crystal's stability, keeps that cell, and only its atoms move.

VASP's last line for each phase is this, with the cell that it's for.

```
Xe1             1 F= -.23523817E+02 E0= -.23523817E+02  d E =-.166994E-30
V1Se2           1 F= -.43285330E+02 E0= -.43281970E+02  d E =-.671883E-02  mag=     1.1121
N1V1            1 F= -.23995169E+02 E0= -.23994696E+02  d E =-.945814E-03
V4Se18          1 F= -.31389409E+03 E0= -.31389409E+03  d E =-.111209E-24
V1              1 F= -.12241749E+02 E0= -.12237089E+02  d E =-.931968E-02
Se3             1 F= -.42476266E+02 E0= -.42476266E+02  d E =-.316101E-14
N8              1 F= -.71353963E+02 E0= -.71353963E+02  d E =-.110970E-37
```

A phase's energy is its E0 over its atoms, and its formation energy is that less the pure elements' in the same proportions. For the crystal that is −16.1870 − (0.1429 × (−12.2371) + 0.2857 × (−23.5238) + 0.4286 × (−14.1588) + 0.1429 × (−8.9192)) = −0.376 eV per atom.

| Phase | Space group | Energy (eV/atom) | Formation energy (eV/atom) | In the learned potential | Source | Wall time |
|---|---|---|---|---|---|---|
| Xe | Fm-3m | −23.5238 | 0.000 | 0.000 | DFT | 22 s on 16 CPU cores, with the cell held |
| VSe₂ | P-3m1 | −14.4273 | −0.909 | −0.780 | DFT | 20 min on 16 CPU cores, with the cell held |
| VN | P-6m2 | −11.9973 | −1.419 | −1.175 | DFT | 1 min on 16 CPU cores, with the cell held |
| V₂Se₉ | C2/c | −14.2679 | −0.459 | −0.466 | DFT | 3 min on 60 CPU cores, with the cell held |
| V | Im-3m | −12.2371 | 0.000 | 0.000 | DFT | 2 min on 16 CPU cores, with the cell's relaxation |
| Se | P3_221 | −14.1588 | 0.000 | 0.000 | DFT | 3 min on 16 CPU cores, with the cell's relaxation |
| N | P2_13 | −8.9192 | 0.000 | 0.000 | DFT | 3 min on 16 CPU cores, with the cell's relaxation |
| VXe₂Se₃N | P1 | −16.1870 | −0.376 |  | DFT |  |

With these settings the crystal lies 30 meV per atom above a mixture of Xe, VN and Se, so no chemical potentials make it stable. A choice has to be made, and the one made here is to raise every other phase by those 30 meV per atom. The crystal then just touches that mixture, and the potentials can move only as far as the mixture's own can. This describes a metastable crystal that is kept from splitting, and a potential can exceed its pure element's by that much.

Writing Δμ for a potential less the pure element's, the crystal requires 0.1429 Δμ(V) + 0.2857 Δμ(Xe) + 0.4286 Δμ(Se) + 0.1429 Δμ(N) = −0.376 eV. The region's corners are these, in eV.

| Δμ(V) | Δμ(Xe) | Δμ(Se) | Δμ(N) | Phases that it touches |
|---|---|---|---|---|
| −2.81 | 0.03 | 0.03 | 0.03 | Xe, VN, Se, N |
| −2.70 | 0.03 | 0.03 | −0.08 | Xe, VSe₂, VN, Se |

Two conditions are followed in full, each the mean of the corners at one extreme. N-rich, where the crystal touches Xe, VN, Se and N, has Δμ = −2.81 eV for V, 0.03 eV for Xe, 0.03 eV for Se and 0.03 eV for N. N-poor, where the crystal touches Xe, VSe₂, VN and Se, has Δμ = −2.70 eV for V, 0.03 eV for Xe, 0.03 eV for Se and −0.08 eV for N.

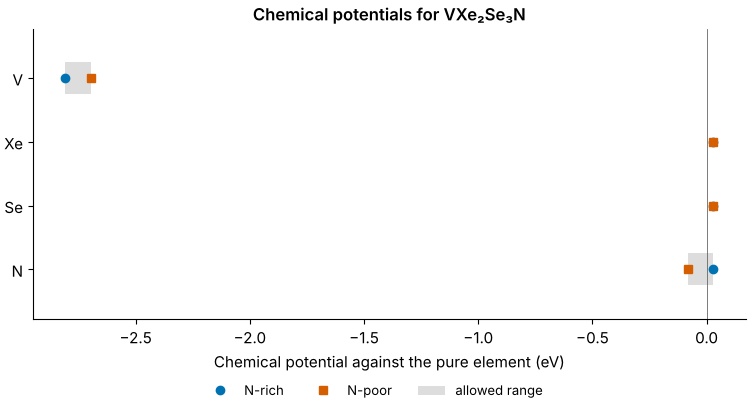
The range over which each element's chemical potential can vary, and its values under the two conditions that are used. The ranges aren't independent, since the potentials must add up to the crystal's own energy.

## Choosing each defect's site

The small cell has 56 distinct sites, and the widest corners of the atoms' Voronoi cells give 8 distinct voids. Its vectors are (6.908, −0.021, −0.014), (−2.101, 11.151, 0.041) and (−2.517, −3.964, 23.513) Å.

| Site | Fractional coordinates | In the small cell | Nearest atom (Å) |
|---|---|---|---|
| V1 | 0.762 0.159 0.634 | 1 |  |
| V2 | 0.613 0.421 0.756 | 1 |  |
| V3 | 0.259 0.158 0.634 | 1 |  |
| V4 | 0.503 0.981 0.761 | 1 |  |
| V5 | 0.115 0.718 0.638 | 1 |  |
| V6 | 0.017 0.982 0.761 | 1 |  |
| V7 | 0.658 0.720 0.639 | 1 |  |
| V8 | 0.154 0.422 0.757 | 1 |  |
| Xe1 | 0.930 0.460 0.443 | 1 |  |
| Xe2 | 0.203 0.281 0.972 | 1 |  |
| Xe3 | 0.671 0.070 0.413 | 1 |  |
| Xe4 | 0.951 0.777 0.141 | 1 |  |
| Xe5 | 0.350 0.560 0.110 | 1 |  |
| Xe6 | 0.363 0.687 0.948 | 1 |  |
| Xe7 | 0.505 0.818 0.258 | 1 |  |
| Xe8 | 0.114 0.178 0.135 | 1 |  |
| Xe9 | 0.913 0.601 0.283 | 1 |  |
| Xe10 | 0.803 0.509 0.986 | 1 |  |
| Xe11 | 0.093 0.862 0.429 | 1 |  |
| Xe12 | 0.672 0.220 0.257 | 1 |  |
| Xe13 | 0.514 0.959 0.098 | 1 |  |
| Xe14 | 0.977 0.905 0.983 | 1 |  |
| Xe15 | 0.110 0.038 0.291 | 1 |  |
| Xe16 | 0.501 0.652 0.409 | 1 |  |
| Se1 | 0.441 0.600 0.786 | 1 |  |
| Se2 | 0.722 0.955 0.680 | 1 |  |
| Se3 | 0.947 0.035 0.568 | 1 |  |
| Se4 | 0.420 0.748 0.716 | 1 |  |
| Se5 | 0.403 0.384 0.831 | 1 |  |
| Se6 | 0.372 0.761 0.570 | 1 |  |
| Se7 | 0.939 0.574 0.798 | 1 |  |
| Se8 | 0.215 0.953 0.678 | 1 |  |
| Se9 | 0.450 0.037 0.569 | 1 |  |
| Se10 | 0.548 0.186 0.716 | 1 |  |
| Se11 | 0.898 0.378 0.825 | 1 |  |
| Se12 | 0.516 0.244 0.571 | 1 |  |
| Se13 | 0.822 0.102 0.825 | 1 |  |
| Se14 | 0.348 0.391 0.673 | 1 |  |
| Se15 | 0.332 0.566 0.598 | 1 |  |
| Se16 | 0.056 0.187 0.717 | 1 |  |
| Se17 | 0.754 0.896 0.823 | 1 |  |
| Se18 | 0.014 0.245 0.571 | 1 |  |
| Se19 | 0.324 0.105 0.828 | 1 |  |
| Se20 | 0.848 0.392 0.678 | 1 |  |
| Se21 | 0.828 0.541 0.607 | 1 |  |
| Se22 | 0.924 0.749 0.722 | 1 |  |
| Se23 | 0.256 0.896 0.825 | 1 |  |
| Se24 | 0.867 0.756 0.564 | 1 |  |
| N1 | 0.670 0.159 0.984 | 1 |  |
| N2 | 0.257 0.389 0.287 | 1 |  |
| N3 | 0.339 0.443 0.259 | 1 |  |
| N4 | 0.587 0.074 0.958 | 1 |  |
| N5 | 0.784 0.401 0.130 | 1 |  |
| N6 | 0.356 0.305 0.416 | 1 |  |
| N7 | 0.258 0.238 0.435 | 1 |  |
| N8 | 0.661 0.325 0.110 | 1 |  |
| void 1 | 0.755 0.679 0.899 | 1 | 3.06 |
| void 2 | 0.553 0.515 0.503 | 1 | 2.93 |
| void 3 | 0.619 0.884 0.487 | 1 | 2.92 |
| void 4 | 0.206 0.744 0.054 | 1 | 2.91 |
| void 5 | 0.761 0.993 0.207 | 1 | 2.89 |
| void 6 | 0.371 0.009 0.206 | 1 | 2.89 |
| void 7 | 0.632 0.689 0.048 | 1 | 2.88 |
| void 8 | 0.682 0.772 0.040 | 1 | 2.87 |

Every vacancy, interstitial and antisite was first relaxed, shaken and neutral, in the potential PET-MAD, with the far atoms held, and the lowest site of each kind went on to DFT. Cations and anions were put on one another's sites only where their electronegativities are close. The table gives the energy that it returned for each, in eV, with a star where the relaxation hadn't ended. The perfect supercell's was −503.716.

| Defect | Sites | Chosen |
|---|---|---|
| V vacancy | V1 −491.203; V2 −491.751; V3 −491.265; V4 −491.156; V5 −491.529; V6 −491.251; V7 −491.756; V8 −491.993 | V8 |
| V interstitial | void 1 −510.271; void 2 −512.231; void 3 −512.077; void 4 −506.781; void 5 −506.671; void 6 −506.688; void 7 −506.811; void 8 −506.807 | void 2 |
| V-on-Xe antisite | Xe1 −505.113*; Xe2 −504.499*; Xe3 −504.899*; Xe4 −504.101*; Xe5 −503.936*; Xe6 −504.416*; Xe7 −504.207*; Xe8 −504.206*; Xe9 −504.797*; Xe10 −504.750*; Xe11 −504.927*; Xe12 −504.383*; Xe13 −504.636*; Xe14 −504.759*; Xe15 −504.629*; Xe16 −504.678* | Xe1 |
| Xe vacancy | Xe1 −503.732; Xe2 −503.746; Xe3 −503.672; Xe4 −503.688; Xe5 −503.689; Xe6 −503.707; Xe7 −503.656; Xe8 −503.764; Xe9 −503.710; Xe10 −503.714; Xe11 −503.736; Xe12 −503.723; Xe13 −503.689; Xe14 −503.668; Xe15 −503.735; Xe16 −503.724 | Xe8 |
| Xe interstitial | void 1 −502.480; void 2 −502.805*; void 3 −502.541*; void 4 −502.586; void 5 −502.407; void 6 −502.429*; void 7 −502.437; void 8 −502.457 | void 2 |
| Xe-on-V antisite | V1 −487.875*; V2 −489.953*; V3 −488.189*; V4 −487.404*; V5 −490.022*; V6 −488.405*; V7 −490.204*; V8 −489.728 | V7 |
| Xe-on-Se antisite | Se1 −497.644; Se2 −495.533; Se3 −497.898; Se4 −496.672; Se5 −497.741; Se6 −497.792; Se7 −498.321; Se8 −495.197; Se9 −498.310; Se10 −495.541; Se11 −497.940; Se12 −498.791; Se13 −498.412*; Se14 −496.411; Se15 −498.272; Se16 −495.230; Se17 −498.681*; Se18 −498.295*; Se19 −497.849; Se20 −496.695; Se21 −497.906; Se22 −496.405; Se23 −498.268*; Se24 −497.679 | Se12 |
| Xe-on-N antisite | N1 −487.913*; N2 −487.351; N3 −487.303; N4 −487.360*; N5 −487.325; N6 −487.603*; N7 −487.396; N8 −487.338 | N1 |
| Se vacancy | Se1 −498.865; Se2 −498.296; Se3 −499.365; Se4 −498.936; Se5 −498.831; Se6 −499.225; Se7 −499.235; Se8 −498.179; Se9 −499.646; Se10 −498.274; Se11 −499.240; Se12 −499.632; Se13 −499.645; Se14 −498.832; Se15 −499.222; Se16 −498.195; Se17 −499.630; Se18 −499.358; Se19 −499.330; Se20 −498.930; Se21 −498.821; Se22 −498.814; Se23 −499.321; Se24 −498.818 | Se9 |
| Se interstitial | void 1 −506.487; void 2 −506.590; void 3 −505.763; void 4 −504.160*; void 5 −504.326*; void 6 −504.293*; void 7 −503.981; void 8 −503.973 | void 2 |
| Se-on-Xe antisite | Xe1 −506.716*; Xe2 −506.323*; Xe3 −504.387*; Xe4 −503.972*; Xe5 −504.134*; Xe6 −504.152*; Xe7 −503.950; Xe8 −504.226; Xe9 −504.193; Xe10 −504.347*; Xe11 −506.273*; Xe12 −504.230*; Xe13 −504.073*; Xe14 −504.266*; Xe15 −504.504; Xe16 −504.300* | Xe1 |
| Se-on-N antisite | N1 −494.940*; N2 −494.649; N3 −494.682; N4 −495.049; N5 −494.642; N6 −495.063*; N7 −495.032; N8 −494.683 | N6 |
| N vacancy | N1 −486.615*; N2 −486.325*; N3 −486.276*; N4 −490.804*; N5 −486.342*; N6 −486.480*; N7 −487.114*; N8 −486.325* | N4 |
| N interstitial | void 1 −508.627*; void 2 −509.959; void 3 −508.452*; void 4 −505.208; void 5 −505.181; void 6 −505.197; void 7 −505.353; void 8 −505.243 | void 2 |
| N-on-Xe antisite | Xe1 −504.355*; Xe2 −504.343*; Xe3 −504.273*; Xe4 −503.974*; Xe5 −504.102*; Xe6 −504.192*; Xe7 −504.001*; Xe8 −504.211*; Xe9 −504.149*; Xe10 −504.271*; Xe11 −504.180*; Xe12 −504.194*; Xe13 −504.019*; Xe14 −504.153*; Xe15 −504.058*; Xe16 −504.244* | Xe1 |
| N-on-Se antisite | Se1 −507.755; Se2 −507.207; Se3 −507.753; Se4 −507.327; Se5 −507.949; Se6 −507.548; Se7 −507.333; Se8 −507.399; Se9 −507.781; Se10 −507.170; Se11 −507.536; Se12 −507.700; Se13 −507.760; Se14 −507.414; Se15 −507.321; Se16 −507.391; Se17 −507.721; Se18 −507.721; Se19 −507.750; Se20 −507.286; Se21 −507.749; Se22 −507.404; Se23 −507.738; Se24 −500.863* | Se5 |

Together these 208 relaxations took 12 min of wall time on 60 CPU cores.

As a check on that choice, the same relaxations were made in PET-OMat. The two potentials move the perfect crystal's atoms from DFT's places by 0.27 and 0.16 Å (root mean square). Where the second prefers another site, that one went to DFT too, and the lower energy counts.

| Defect | Sites |
|---|---|
| V vacancy | V1 −461.224; V2 −461.569; V3 −461.171; V4 −461.229; V5 −461.598; V6 −461.184; V7 −461.556; V8 −461.596 |
| V interstitial | void 1 −480.447; void 2 −481.480; void 3 −480.553*; void 4 −479.076; void 5 −478.887; void 6 −478.859; void 7 −479.036; void 8 −479.028 |
| V-on-Xe antisite | Xe1 −476.878*; Xe2 −476.704*; Xe3 −476.833*; Xe4 −478.531; Xe5 −479.185*; Xe6 −477.366*; Xe7 −476.557*; Xe8 −478.551; Xe9 −476.192*; Xe10 −476.939*; Xe11 −476.981*; Xe12 −478.557; Xe13 −478.478*; Xe14 −476.969*; Xe15 −474.794*; Xe16 −476.981* |
| Xe vacancy | Xe1 −473.374; Xe2 −473.401; Xe3 −473.354; Xe4 −473.415; Xe5 −473.406; Xe6 −473.378; Xe7 −473.374; Xe8 −473.379; Xe9 −473.394; Xe10 −473.358; Xe11 −473.408; Xe12 −473.388; Xe13 −473.375; Xe14 −473.379; Xe15 −473.379; Xe16 −473.365 |
| Xe interstitial | void 1 −472.229; void 2 −472.337*; void 3 −472.189*; void 4 −472.179*; void 5 −471.932; void 6 −472.035; void 7 −472.083; void 8 −472.110* |
| Xe-on-V antisite | V1 −458.688*; V2 −459.814*; V3 −459.145*; V4 −459.095*; V5 −459.786*; V6 −458.844*; V7 −459.688*; V8 −459.569* |
| Xe-on-Se antisite | Se1 −467.798*; Se2 −465.753; Se3 −468.057*; Se4 −466.561; Se5 −467.768; Se6 −467.748; Se7 −468.508; Se8 −465.624; Se9 −468.256; Se10 −465.745; Se11 −467.929; Se12 −468.775; Se13 −468.419*; Se14 −466.385; Se15 −468.486; Se16 −465.621; Se17 −468.659; Se18 −468.394; Se19 −467.903*; Se20 −466.524; Se21 −467.886; Se22 −466.427; Se23 −468.397; Se24 −467.625 |
| Xe-on-N antisite | N1 −458.274*; N2 −458.260*; N3 −458.411*; N4 −458.347*; N5 −458.428*; N6 −459.047*; N7 −458.377*; N8 −458.277* |
| Se vacancy | Se1 −468.937; Se2 −468.169; Se3 −469.296; Se4 −468.924; Se5 −468.841; Se6 −469.231; Se7 −469.236; Se8 −468.088; Se9 −469.535; Se10 −468.149; Se11 −469.255; Se12 −469.497; Se13 −469.544; Se14 −468.701; Se15 −469.214; Se16 −468.065; Se17 −469.503; Se18 −469.288; Se19 −469.318; Se20 −468.928; Se21 −468.927; Se22 −468.675; Se23 −469.305; Se24 −468.820 |
| Se interstitial | void 1 −475.573; void 2 −475.787; void 3 −474.777; void 4 −473.302*; void 5 −473.183*; void 6 −473.204; void 7 −473.289; void 8 −473.362* |
| Se-on-Xe antisite | Xe1 −474.344*; Xe2 −475.321*; Xe3 −475.802*; Xe4 −474.048; Xe5 −474.117; Xe6 −475.492*; Xe7 −474.060; Xe8 −474.112; Xe9 −474.110; Xe10 −474.449*; Xe11 −474.562*; Xe12 −474.101; Xe13 −474.078; Xe14 −474.418*; Xe15 −474.070; Xe16 −474.458* |
| Se-on-N antisite | N1 −465.355*; N2 −465.061; N3 −465.051; N4 −465.318*; N5 −465.062; N6 −465.197; N7 −465.201; N8 −465.071 |
| N vacancy | N1 −459.748; N2 −459.630; N3 −459.637; N4 −459.779; N5 −459.639; N6 −459.743*; N7 −459.755; N8 −459.626 |
| N interstitial | void 1 −476.268*; void 2 −476.262*; void 3 −476.253*; void 4 −475.769; void 5 −475.732; void 6 −475.709; void 7 −475.808; void 8 −475.809 |
| N-on-Xe antisite | Xe1 −476.359*; Xe2 −476.462*; Xe3 −476.366*; Xe4 −476.329; Xe5 −476.317; Xe6 −476.462*; Xe7 −476.311; Xe8 −476.207; Xe9 −476.292; Xe10 −476.396*; Xe11 −476.456; Xe12 −476.215; Xe13 −476.292; Xe14 −476.314; Xe15 −476.276; Xe16 −476.392 |
| N-on-Se antisite | Se1 −476.979; Se2 −476.227; Se3 −476.773; Se4 −476.706*; Se5 −477.052; Se6 −476.813; Se7 −476.697; Se8 −476.312; Se9 −476.862; Se10 −476.219; Se11 −476.844; Se12 −476.807; Se13 −476.864; Se14 −476.486; Se15 −476.671; Se16 −476.225; Se17 −476.810; Se18 −476.840; Se19 −476.763; Se20 −476.501; Se21 −476.970; Se22 −476.504; Se23 −476.843; Se24 −471.190* |

Together these 208 relaxations took 7 min of wall time on 60 CPU cores.

## The defects, one by one

Each energy's error bar adds these in quadrature, in this order: its change with the second sampling of k, and the energy that the optimiser still expected to gain, or that of the last three steps where a large force was left. The sum goes up to the next 0.01 eV, unless it's within 0.003 eV of the one below, and is never under 0.01 eV. In VASP's lines F is the free energy and E0 the energy without smearing, which is the one used, and the count of steps starts again whenever the program did.

### The V vacancy, on site V8

#### Charge 0, from V5

VASP printed this energy after each step of the relaxation, in eV, and then these last iterations.

```
   1 F= -.17941403E+04 E0= -.17941068E+04  d E =-.669383E-01  mag=    -9.5337
   1 F= -.17958709E+04 E0= -.17958532E+04  d E =-.179587E+04  mag=    -8.6024
   2 F= -.17960766E+04 E0= -.17960612E+04  d E =-.179608E+04  mag=    -8.5056
   3 F= -.17961700E+04 E0= -.17961545E+04  d E =-.179617E+04  mag=    -8.3796
   4 F= -.17962088E+04 E0= -.17961939E+04  d E =-.179621E+04  mag=    -8.2853
   5 F= -.17962623E+04 E0= -.17962480E+04  d E =-.179626E+04  mag=    -8.1994
   6 F= -.17962563E+04 E0= -.17962437E+04  d E =-.179626E+04  mag=    -8.1103
   7 F= -.17962891E+04 E0= -.17962776E+04  d E =-.179629E+04  mag=    -8.0816
   8 F= -.17962653E+04 E0= -.17962557E+04  d E =-.179627E+04  mag=    -8.0751
   9 F= -.17963167E+04 E0= -.17963063E+04  d E =-.179632E+04  mag=    -8.0710
  10 F= -.17962878E+04 E0= -.17962783E+04  d E =-.179629E+04  mag=    -8.0626
  11 F= -.17963289E+04 E0= -.17963189E+04  d E =-.179633E+04  mag=    -8.0586
  12 F= -.17962989E+04 E0= -.17962898E+04  d E =-.179630E+04  mag=    -8.0283
  13 F= -.17963340E+04 E0= -.17963239E+04  d E =-.179633E+04  mag=    -8.0494
  14 F= -.17963093E+04 E0= -.17962983E+04  d E =-.179631E+04  mag=    -8.0438
  15 F= -.17963442E+04 E0= -.17963338E+04  d E =-.179634E+04  mag=    -8.0673
  16 F= -.17963184E+04 E0= -.17963071E+04  d E =-.179632E+04  mag=    -8.0496
  17 F= -.17963486E+04 E0= -.17963382E+04  d E =-.179635E+04  mag=    -8.0639
  18 F= -.17963388E+04 E0= -.17963285E+04  d E =-.179634E+04  mag=    -8.0593
  19 F= -.17963406E+04 E0= -.17963304E+04  d E =-.179634E+04  mag=    -8.0625
  20 F= -.17963230E+04 E0= -.17963123E+04  d E =-.179632E+04  mag=    -8.0601
  21 F= -.17963304E+04 E0= -.17963198E+04  d E =-.179633E+04  mag=    -8.0548
  22 F= -.17963133E+04 E0= -.17963020E+04  d E =-.179631E+04  mag=    -8.0523
   1 F= -.17963134E+04 E0= -.17963020E+04  d E =-.226692E-01  mag=    -8.0471
   1 F= -.17963577E+04 E0= -.17963471E+04  d E =-.211987E-01  mag=    -8.1252

       N       E                     dE             d eps       ncg     rms          rms(c)
...
DAV:  17    -0.179635505772E+04   -0.28695E-03   -0.74925E-04  6750   0.577E-02    0.160E-01
DAV:  18    -0.179635571268E+04   -0.65496E-03   -0.24176E-03  9495   0.117E-01    0.144E-01
DAV:  19    -0.179635599335E+04   -0.28067E-03   -0.72546E-04  6690   0.632E-02    0.140E-01
DAV:  20    -0.179635658252E+04   -0.58916E-03   -0.12244E-03  7560   0.803E-02    0.135E-01
DAV:  21    -0.179635746530E+04   -0.88278E-03   -0.28141E-03  9750   0.100E-01    0.135E-01
DAV:  22    -0.179635768534E+04   -0.22004E-03   -0.37043E-04  5745   0.583E-02
   1 F= -.17963577E+04 E0= -.17963471E+04  d E =-.211987E-01  mag=    -8.1252

  free  energy   TOTEN  =     -1796.35768534 eV
  energy  without entropy=    -1796.33648669  energy(sigma->0) =    -1796.34708602
```

It started from PET-OMat's structure, slightly shaken. In 25 steps F fell by 2.22 eV, E0 ended at −1796.3471 eV, and the largest force ended at 0.110 eV/Å. The relaxation hadn't ended, with about 0.11 eV still to gain, so the energy is an upper bound. The cell's moment is −8.12 μB, against −11.22 without the defect. The relaxation and the second sampling of k took 389 min of wall time on 60 CPU cores.

Its atoms are N 1 to 16, V 17 to 31, Se 32 to 79 and Xe 80 to 111. These are the relaxed atoms nearest to the defect, and any others that moved far, with the moments that VASP found in their spheres.

| Atom | From the defect (Å) | Offset x, y, z (Å) | Moved (Å) | Moment (μB) |
|---|---|---|---|---|
| Se53 | 2.35 | −1.36 −0.04 1.91 | 0.29 | 0.08 |
| Se55 | 2.38 | −1.34 0.44 −1.92 | 0.32 | 0.03 |
| Se61 | 2.51 | 1.63 0.48 −1.85 | 0.26 | 0.08 |
| Se59 | 2.56 | 1.69 −0.07 1.92 | 0.17 | 0.00 |
| Se63 | 2.61 | 0.13 2.39 1.05 | 0.08 | 0.06 |
| Se52 | 2.62 | −1.58 −1.70 −1.22 | 0.20 | 0.08 |
| Se70 | 2.79 | 1.89 −1.67 −1.19 | 0.22 | 0.09 |
| V23 | 3.17 | −3.17 −0.05 −0.03 | 0.10 | −2.07 |
| V30 | 3.48 | 3.48 −0.06 −0.02 | 0.20 | −1.54 |
| V29 | 4.11 | −1.56 2.33 3.00 | 0.10 | −1.45 |
| Se33 | 4.16 | −3.26 2.37 1.02 | 0.09 | −0.04 |
| Se51 | 4.17 | −1.22 −3.86 0.99 | 0.06 | −0.01 |
| V28 | 4.21 | 1.81 2.33 3.00 | 0.09 | 1.49 |
| Se38 | 4.31 | −1.33 −2.00 3.58 | 0.42 | 0.04 |

E_defect − E_perfect = −1796.3471 − (−1812.9875) = 16.640 eV.

The error bar lacks the part for the sampling of k, which wasn't measured. The error bar is √(0.000² + 0.107²), which is rounded to 0.11 eV.

Against the pure elements, E_f = 16.640 + (−12.237) = 4.40 ± 0.11 eV. It becomes 4.40 + (−2.81) = 1.59 eV when N-rich and 4.40 + (−2.70) = 1.71 eV when N-poor.

### The Xe vacancy, on site Xe8

#### Charge 0, from Xe4

VASP printed this energy after each step of the relaxation, in eV, and then these last iterations.

```
   1 F= -.17892110E+04 E0= -.17891875E+04  d E =-.471113E-01  mag=   -11.2211
   1 F= -.17892457E+04 E0= -.17892223E+04  d E =-.178925E+04  mag=   -11.2109
   2 F= -.17892533E+04 E0= -.17892302E+04  d E =-.178925E+04  mag=   -11.2210
   3 F= -.17892759E+04 E0= -.17892527E+04  d E =-.178928E+04  mag=   -11.2171
   4 F= -.17893018E+04 E0= -.17892784E+04  d E =-.178930E+04  mag=   -11.2054
   5 F= -.17892931E+04 E0= -.17892694E+04  d E =-.178929E+04  mag=   -11.1962
   6 F= -.17893022E+04 E0= -.17892786E+04  d E =-.178930E+04  mag=   -11.2052
   7 F= -.17893094E+04 E0= -.17892862E+04  d E =-.178931E+04  mag=   -11.2206
   8 F= -.17893235E+04 E0= -.17893004E+04  d E =-.178932E+04  mag=   -11.2182
   9 F= -.17893330E+04 E0= -.17893096E+04  d E =-.178933E+04  mag=   -11.2067
  10 F= -.17893355E+04 E0= -.17893120E+04  d E =-.178934E+04  mag=   -11.2060
  11 F= -.17893428E+04 E0= -.17893195E+04  d E =-.178934E+04  mag=   -11.2137
  12 F= -.17893408E+04 E0= -.17893174E+04  d E =-.178934E+04  mag=   -11.2156
  13 F= -.17893468E+04 E0= -.17893234E+04  d E =-.178935E+04  mag=   -11.2113
   1 F= -.17893468E+04 E0= -.17893235E+04  d E =-.467398E-01  mag=   -11.2112

       N       E                     dE             d eps       ncg     rms          rms(c)
DAV:   1    -0.178934689231E+04   -0.17893E+04   -0.16438E-04  4650   0.545E-02    0.635E-02
DAV:   2    -0.178934685289E+04    0.39419E-04   -0.12101E-04  4620   0.580E-02    0.266E-02
DAV:   3    -0.178934684929E+04    0.36024E-05   -0.21489E-05  4170   0.283E-02    0.103E-02
DAV:   4    -0.178934684690E+04    0.23953E-05   -0.12252E-05  3960   0.173E-02
   1 F= -.17893468E+04 E0= -.17893235E+04  d E =-.467398E-01  mag=   -11.2112

  free  energy   TOTEN  =     -1789.34684690 eV
  energy  without entropy=    -1789.30010710  energy(sigma->0) =    -1789.32347700
```

It started from PET-OMat's structure, slightly shaken. In 15 steps F fell by 0.14 eV, E0 ended at −1789.3235 eV, and the largest force ended at 0.145 eV/Å. The relaxation hadn't ended, with about 0.18 eV still to gain, so the energy is an upper bound. The cell's moment is −11.21 μB, against −11.22 without the defect. The relaxation took 390 min of wall time on 60 CPU cores.

Its atoms are N 1 to 16, V 17 to 32, Se 33 to 80 and Xe 81 to 111. These are the relaxed atoms nearest to the defect, and any others that moved far, with the moments that VASP found in their spheres.

| Atom | From the defect (Å) | Offset x, y, z (Å) | Moved (Å) | Moment (μB) |
|---|---|---|---|---|
| Xe85 | 3.79 | 2.97 −2.28 −0.57 | 0.33 | 0.00 |
| Xe108 | 3.84 | −3.13 2.04 −0.89 | 0.23 | 0.00 |
| Xe104 | 3.85 | −0.19 −2.42 2.99 | 0.29 | 0.00 |
| Xe110 | 4.06 | 0.11 2.19 3.42 | 0.14 | 0.00 |
| Xe109 | 4.06 | 0.30 1.95 −3.55 | 0.15 | 0.00 |
| Xe105 | 4.22 | −0.09 −2.34 −3.51 | 0.07 | 0.00 |
| Xe100 | 4.30 | −3.56 −2.33 −0.63 | 0.10 | 0.00 |
| Xe93 | 4.30 | 3.61 2.15 −0.90 | 0.06 | 0.00 |
| Xe87 | 4.43 | 3.41 −0.10 2.82 | 0.03 | 0.00 |
| N13 | 4.45 | −0.44 −4.42 −0.36 | 0.12 | 0.00 |
| Xe103 | 4.52 | 0.25 4.51 −0.14 | 0.11 | 0.00 |
| Xe102 | 4.53 | −3.53 −0.05 2.83 | 0.07 | 0.00 |
| N16 | 5.34 | −1.14 −5.15 −0.81 | 0.11 | 0.00 |
| Xe101 | 5.66 | −3.43 −0.33 −4.50 | 0.12 | 0.00 |

E_defect − E_perfect = −1789.3235 − (−1812.9875) = 23.664 eV.

The error bar lacks the part for the sampling of k, which wasn't measured. The error bar is √(0.000² + 0.176²), which is rounded to 0.18 eV.

Against the pure elements, E_f = 23.664 + (−23.524) = 0.14 ± 0.18 eV. It becomes 0.14 + (0.03) = 0.17 eV when N-rich and 0.14 + (0.03) = 0.17 eV when N-poor.

Another start ended at nearly the same energy, in 356 min of wall time on 60 CPU cores.

```
1 F= -.17893417E+04 E0= -.17893183E+04  d E =-.467747E-01  mag=   -11.2097
```

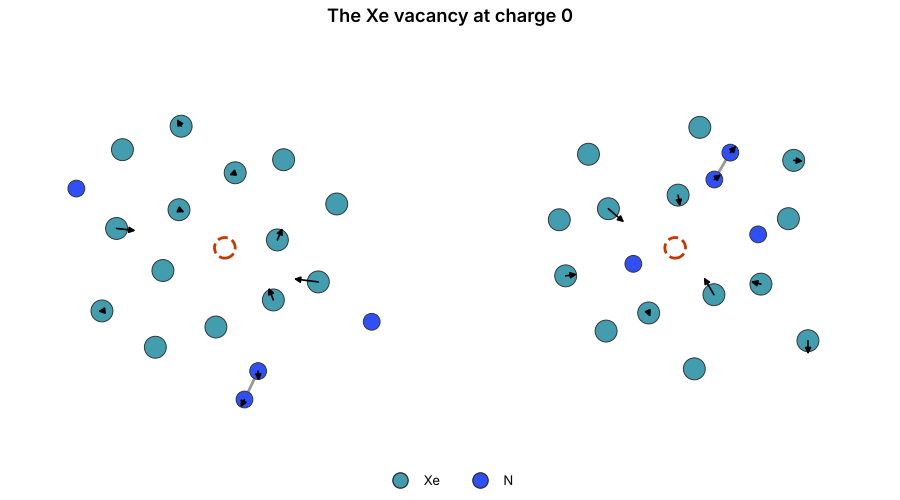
The relaxed atoms within 6.4 Å of the Xe vacancy at charge 0, in two views. The dashed ring is the site that was emptied. An arrow starts at an atom's new place and shows the move that brought it there, 3 times enlarged, where that is over 0.1 Å.

### The Se vacancy, on site Se9

#### Charge 0

VASP printed this energy after each step of the relaxation, in eV, and then these last iterations.

```
   1 F= -.17981771E+04 E0= -.17981580E+04  d E =-.382050E-01  mag=   -11.3315
   1 F= -.17982439E+04 E0= -.17982267E+04  d E =-.179824E+04  mag=   -11.3714
   2 F= -.17982652E+04 E0= -.17982482E+04  d E =-.179827E+04  mag=   -11.3703
   3 F= -.17982389E+04 E0= -.17982216E+04  d E =-.179824E+04  mag=   -11.3607
   4 F= -.17982902E+04 E0= -.17982731E+04  d E =-.179829E+04  mag=   -11.3691
   5 F= -.17982680E+04 E0= -.17982506E+04  d E =-.179827E+04  mag=   -11.3648
   6 F= -.17983036E+04 E0= -.17982865E+04  d E =-.179830E+04  mag=   -11.3749
   7 F= -.17982884E+04 E0= -.17982712E+04  d E =-.179829E+04  mag=   -11.4086
   8 F= -.17983068E+04 E0= -.17982891E+04  d E =-.179831E+04  mag=   -11.4557
   9 F= -.17982888E+04 E0= -.17982701E+04  d E =-.179829E+04  mag=   -11.5680
  10 F= -.17983177E+04 E0= -.17982987E+04  d E =-.179832E+04  mag=   -11.6051
  11 F= -.17982691E+04 E0= -.17982498E+04  d E =-.179827E+04  mag=   -11.6589
  12 F= -.17983329E+04 E0= -.17983137E+04  d E =-.179833E+04  mag=   -11.6418
   1 F= -.17983330E+04 E0= -.17983138E+04  d E =-.383038E-01  mag=   -11.6418

       N       E                     dE             d eps       ncg     rms          rms(c)
DAV:   1    -0.179833320549E+04   -0.17983E+04   -0.17974E-03  7215   0.156E-01    0.181E-01
DAV:   2    -0.179833302729E+04    0.17820E-03   -0.31599E-03  9420   0.129E-01    0.102E-01
DAV:   3    -0.179833298217E+04    0.45115E-04   -0.12263E-04  4860   0.494E-02    0.431E-02
DAV:   4    -0.179833295971E+04    0.22466E-04   -0.46925E-05  4005   0.324E-02
   1 F= -.17983330E+04 E0= -.17983138E+04  d E =-.383038E-01  mag=   -11.6418

  free  energy   TOTEN  =     -1798.33295971 eV
  energy  without entropy=    -1798.29465590  energy(sigma->0) =    -1798.31380780
```

It started from PET-MAD's structure, slightly shaken. In 14 steps F fell by 0.16 eV, E0 ended at −1798.3138 eV, and the largest force ended at 0.184 eV/Å. The relaxation hadn't ended, with about 0.13 eV still to gain, so the energy is an upper bound. The cell's moment is −11.64 μB, against −11.22 without the defect. The relaxation took 390 min of wall time on 60 CPU cores.

Its atoms are N 1 to 16, V 17 to 32, Se 33 to 79 and Xe 80 to 111. These are the relaxed atoms nearest to the defect, and any others that moved far, with the moments that VASP found in their spheres.

| Atom | From the defect (Å) | Offset x, y, z (Å) | Moved (Å) | Moment (μB) |
|---|---|---|---|---|
| Se67 | 1.00 | −0.02 1.00 0.03 | 1.29 | 0.01 |
| V25 | 2.65 | 1.76 1.05 1.67 | 0.09 | 1.26 |
| V27 | 2.67 | −1.78 1.05 1.69 | 0.11 | −1.29 |
| Se38 | 2.96 | 0.02 −2.95 −0.11 | 0.23 | 0.10 |
| Se40 | 3.38 | −1.71 −1.39 2.56 | 0.02 | 0.06 |
| Se34 | 3.38 | 1.72 −1.39 2.56 | 0.03 | −0.01 |
| Se59 | 3.39 | 3.39 −0.05 0.01 | 0.06 | 0.01 |
| Se35 | 3.42 | −3.42 −0.03 0.04 | 0.06 | 0.00 |
| Se65 | 3.74 | 0.00 1.00 3.60 | 0.07 | −0.01 |
| Xe90 | 3.98 | −1.70 −1.45 −3.30 | 0.02 | 0.00 |
| Se50 | 4.05 | 3.37 2.25 0.04 | 0.09 | 0.01 |
| Se73 | 4.08 | −3.39 2.26 0.07 | 0.07 | −0.01 |
| Xe98 | 4.24 | 1.89 0.86 −3.69 | 0.02 | 0.00 |
| N15 | 4.26 | −1.38 2.66 −3.03 | 0.11 | 0.00 |
